# Photoelasticity: Ra2HoIn2I13, polymorph S1

The nominal charges in Ra2HoIn2I13 are Ra +2, Ho +3, In +3 and I -1.

The modes are from r²SCAN+rVV10, and the response to a field from r²SCAN, in our DFT code. The log of the vibrations tells of the 4f electrons.

A strain changes the refractive indices. The photoelastic tensor p is the slope of the inverse of ε∞ against the strain.

The relaxed cell was strained in each of the six ways, in both senses, with the atoms held at their fractional places. The stress in GPa, positive in tension, and the forces in eV/Å are from r²SCAN+rVV10 on a mesh of 3×3×2 k-points. ε∞ is from r²SCAN on a mesh of 2×2×2. Shears are engineering strains, and tensors are listed as xx, yy, zz, yz, xz and xy. Our DFT code returned:

```
strain xx +1%
stress 0.4195 0.1750 0.1459 0.0150 0.0204 0.0031
ε∞ 3.732594 3.788361 3.775929 -0.002559 0.005921 0.056366
In1 -0.05679 0.03569 -0.03649
In2 -0.02405 -0.04634 -0.06675
In3 0.00894 0.02381 -0.01697
In4 -0.03424 -0.05784 -0.04603
I1 0.12322 0.04248 0.01646
I2 0.02747 0.03121 0.01166
I3 -0.00730 -0.02206 0.00366
I4 0.02776 -0.00540 -0.01771
I5 -0.02457 0.00472 0.01075
I6 -0.00938 0.01915 -0.01328
I7 0.02269 -0.02029 -0.01008
I8 -0.06484 -0.02079 -0.03514
I9 -0.01529 0.00672 -0.01442
I10 -0.11618 0.03214 -0.01248
I11 0.05655 -0.00913 0.03762
I12 0.05517 -0.04928 0.03891
I13 -0.07646 0.02742 0.02149
I14 0.11858 0.02890 0.03568
I15 0.04701 0.02774 0.00734
I16 -0.04206 -0.04217 -0.00298
I17 0.04452 -0.00257 -0.02197
I18 -0.03986 -0.00111 0.00654
I19 0.00273 0.03731 -0.00553
I20 0.02014 -0.01619 -0.00598
I21 -0.06065 -0.03651 -0.01460
I22 -0.01342 0.00269 -0.02555
I23 -0.08409 0.03585 0.00093
I24 0.01183 -0.02102 0.05103
I25 0.09701 -0.04371 0.06125
I26 -0.06174 0.02059 0.01968
Ho1 0.03015 -0.01001 0.01159
Ho2 0.01607 0.00243 0.01241
Ra1 0.00579 0.00181 -0.00716
Ra2 0.00882 0.00997 0.01184
Ra3 -0.00801 0.00766 -0.01216
Ra4 0.01451 0.00611 0.00647

strain xx -1%
stress -0.4479 -0.1839 -0.1538 -0.0158 -0.0238 -0.0024
ε∞ 3.775169 3.831580 3.820535 -0.003593 0.003974 0.057317
In1 0.06195 -0.03846 0.04121
In2 0.02817 0.04982 0.07252
In3 -0.01143 -0.02438 0.01954
In4 0.04002 0.06364 0.05084
I1 -0.13076 -0.04630 -0.01755
I2 -0.02617 -0.02976 -0.01184
I3 0.00672 0.02231 -0.00437
I4 -0.02923 0.00405 0.01941
I5 0.02621 -0.00488 -0.00942
I6 0.01314 -0.01997 0.01170
I7 -0.02654 0.02097 0.01198
I8 0.06746 0.01988 0.03356
I9 0.01634 -0.00804 0.01420
I10 0.12755 -0.03569 0.01586
I11 -0.06266 0.01135 -0.04076
I12 -0.05551 0.05263 -0.04037
I13 0.07984 -0.02800 -0.02376
I14 -0.12550 -0.03163 -0.03862
I15 -0.04834 -0.02981 -0.00863
I16 0.04187 0.04221 0.00467
I17 -0.04804 0.00051 0.02263
I18 0.04352 0.00303 -0.00460
I19 0.00031 -0.03930 0.00387
I20 -0.02237 0.01646 0.00761
I21 0.06271 0.03785 0.01471
I22 0.01355 -0.00346 0.02564
I23 0.08865 -0.03875 0.00057
I24 -0.01347 0.02200 -0.05558
I25 -0.10327 0.04711 -0.06619
I26 0.06318 -0.02122 -0.02176
Ho1 -0.03711 0.01020 -0.01393
Ho2 -0.01662 0.00140 -0.01450
Ra1 -0.00531 0.00027 0.00686
Ra2 -0.01045 -0.01089 -0.01277
Ra3 0.00766 -0.00688 0.01538
Ra4 -0.01607 -0.00825 -0.00810

strain yy +1%
stress 0.1754 0.4602 0.1428 -0.0294 0.0040 0.0387
ε∞ 3.735523 3.792144 3.778054 -0.004045 0.004684 0.057139
In1 0.03295 0.00152 0.06007
In2 0.01360 0.08811 -0.06066
In3 -0.05288 -0.01539 0.04045
In4 -0.01023 0.04533 -0.08131
I1 0.04971 0.02357 0.00564
I2 0.04851 0.10920 -0.00986
I3 -0.02503 -0.09183 0.00686
I4 0.01677 -0.03260 -0.01875
I5 -0.01413 0.03363 0.00350
I6 0.00832 0.08898 -0.05592
I7 -0.00544 -0.16070 0.03130
I8 -0.03337 -0.02721 -0.03543
I9 -0.00072 0.01114 -0.01544
I10 -0.02550 0.04051 0.00714
I11 0.00525 0.00852 0.03101
I12 0.03955 -0.03304 0.04392
I13 -0.01692 0.03794 -0.00114
I14 0.02925 0.00638 0.00954
I15 0.04157 0.05253 0.00325
I16 -0.05042 -0.08937 0.00493
I17 0.00921 -0.02006 -0.01463
I18 -0.01209 0.01871 0.00758
I19 0.04337 0.12509 -0.03725
I20 0.01382 -0.13018 0.05048
I21 -0.06535 -0.07791 -0.02840
I22 -0.01031 0.00340 -0.00429
I23 -0.04542 0.05951 -0.00639
I24 0.01700 -0.03482 0.01742
I25 0.01741 -0.00414 0.02083
I26 -0.03883 0.03362 0.00085
Ho1 -0.00860 -0.02966 0.01307
Ho2 0.02943 -0.00451 0.01223
Ra1 0.00185 -0.01551 0.00310
Ra2 -0.00756 -0.00410 -0.00854
Ra3 0.00239 -0.00946 0.01592
Ra4 0.00284 -0.00722 -0.01105

strain yy -1%
stress -0.1835 -0.4941 -0.1508 0.0344 -0.0047 -0.0438
ε∞ 3.771891 3.828218 3.818449 -0.002114 0.005184 0.056525
In1 -0.03754 -0.00037 -0.06549
In2 -0.01391 -0.10441 0.06636
In3 0.05673 0.02300 -0.04427
In4 0.01293 -0.05518 0.08789
I1 -0.05204 -0.02238 -0.00486
I2 -0.05287 -0.11607 0.01270
I3 0.02915 0.10041 -0.00832
I4 -0.01665 0.03671 0.01925
I5 0.01419 -0.03832 -0.00066
I6 -0.00860 -0.09303 0.05784
I7 0.00667 0.17671 -0.03566
I8 0.03521 0.02552 0.03456
I9 0.00037 -0.01172 0.01512
I10 0.02655 -0.04309 -0.00750
I11 -0.00453 -0.00881 -0.03297
I12 -0.04050 0.03247 -0.04621
I13 0.01500 -0.03947 0.00210
I14 -0.03026 -0.00500 -0.00929
I15 -0.04485 -0.05595 -0.00378
I16 0.05347 0.09206 -0.00391
I17 -0.00884 0.02313 0.01589
I18 0.01265 -0.02018 -0.00564
I19 -0.04806 -0.13455 0.04119
I20 -0.01399 0.14094 -0.05642
I21 0.07119 0.08119 0.02984
I22 0.01095 -0.00306 0.00380
I23 0.04859 -0.06372 0.00772
I24 -0.01784 0.03617 -0.01832
I25 -0.01723 0.00153 -0.02111
I26 0.03873 -0.03440 0.00027
Ho1 0.00677 0.02951 -0.01568
Ho2 -0.03206 0.00766 -0.01506
Ra1 -0.00112 0.01938 -0.00353
Ra2 0.00835 0.00477 0.01048
Ra3 -0.00407 0.01356 -0.01719
Ra4 -0.00254 0.00495 0.01090

strain zz +1%
stress 0.1471 0.1445 0.4699 -0.0138 0.0223 -0.0027
ε∞ 3.733833 3.791104 3.779471 -0.002050 0.003249 0.057845
In1 -0.01161 -0.05808 -0.02657
In2 0.02729 -0.05212 0.12720
In3 0.04675 0.03593 -0.02674
In4 0.05897 -0.00106 0.12710
I1 0.01633 0.00216 0.01323
I2 0.02744 0.01945 0.03066
I3 -0.00822 -0.02022 -0.00447
I4 0.03351 -0.02804 -0.09094
I5 -0.02434 0.02210 0.09490
I6 0.01636 0.06071 -0.06746
I7 0.00531 -0.01566 0.01327
I8 -0.04709 -0.04155 -0.06726
I9 -0.02966 0.04138 -0.19756
I10 -0.00200 0.01249 0.02313
I11 -0.02980 0.03379 0.05882
I12 0.03972 -0.01617 0.05889
I13 -0.02388 0.01216 0.02173
I14 0.03477 0.01135 0.02254
I15 0.01446 0.01632 -0.00454
I16 -0.00521 -0.03318 0.03075
I17 0.03996 -0.01764 -0.09095
I18 -0.03055 0.01209 0.09492
I19 0.00529 0.01983 -0.01564
I20 0.00526 -0.03630 0.02264
I21 -0.01535 -0.01346 -0.01556
I22 -0.05034 0.00804 -0.19748
I23 -0.01208 -0.00373 0.02317
I24 -0.04349 0.01176 0.05887
I25 0.03211 -0.02839 0.05892
I26 -0.02147 0.01605 0.02172
Ho1 -0.00341 0.01070 -0.01277
Ho2 -0.01112 -0.00173 -0.01276
Ra1 -0.00644 0.00234 -0.02698
Ra2 -0.01133 0.00684 -0.00889
Ra3 -0.01113 0.00708 -0.00891
Ra4 -0.00498 0.00473 -0.02696

strain zz -1%
stress -0.1526 -0.1491 -0.5113 0.0154 -0.0249 0.0035
ε∞ 3.773638 3.828809 3.817840 -0.004138 0.006620 0.055740
In1 0.00871 0.06454 0.02850
In2 -0.02970 0.05619 -0.14595
In3 -0.05381 -0.03619 0.02868
In4 -0.06369 0.00137 -0.14584
I1 -0.01677 -0.00136 -0.01351
I2 -0.02930 -0.01775 -0.03342
I3 0.00931 0.02071 0.00645
I4 -0.03556 0.03144 0.10261
I5 0.02599 -0.02486 -0.10683
I6 -0.01692 -0.06379 0.06803
I7 -0.00623 0.01570 -0.01355
I8 0.04960 0.04342 0.06782
I9 0.03371 -0.04682 0.21686
I10 0.00237 -0.01291 -0.02497
I11 0.03440 -0.03752 -0.06107
I12 -0.04005 0.01568 -0.06080
I13 0.02392 -0.01125 -0.02272
I14 -0.03593 -0.01204 -0.02243
I15 -0.01442 -0.01752 0.00653
I16 0.00286 0.03409 -0.03352
I17 -0.04392 0.01800 0.10262
I18 0.03374 -0.01236 -0.10687
I19 -0.00483 -0.02079 0.01616
I20 -0.00516 0.03764 -0.02253
I21 0.01641 0.01346 0.01608
I22 0.05702 -0.00924 0.21679
I23 0.01264 0.00357 -0.02500
I24 0.04888 -0.01422 -0.06113
I25 -0.03181 0.02891 -0.06084
I26 0.02067 -0.01649 -0.02271
Ho1 0.00032 -0.01272 0.01299
Ho2 0.01156 0.00540 0.01297
Ra1 0.00766 -0.00326 0.03017
Ra2 0.01220 -0.00494 0.01013
Ra3 0.00982 -0.00870 0.01016
Ra4 0.00634 -0.00543 0.03016

strain yz +2%
stress 0.0275 -0.0726 -0.0358 0.2751 -0.0042 0.0089
ε∞ 3.755151 3.804357 3.797061 -0.001821 0.007161 0.057269
In1 0.18166 0.14706 -0.10695
In2 -0.04225 -0.12476 -0.11271
In3 0.17419 0.10684 0.06027
In4 -0.02381 -0.16501 -0.00246
I1 0.05207 0.01510 0.00912
I2 -0.01265 -0.02939 0.03333
I3 0.00135 0.01916 -0.03419
I4 0.00490 -0.04232 -0.04484
I5 -0.00040 0.00137 0.04649
I6 -0.04056 -0.13028 0.12812
I7 0.01800 0.07088 -0.03595
I8 -0.05532 -0.07597 -0.08727
I9 0.02065 -0.03724 0.09227
I10 0.00648 0.01471 0.02873
I11 -0.04807 0.06306 0.06877
I12 -0.04623 0.08025 -0.03162
I13 -0.04447 0.00794 0.01942
I14 0.06105 0.02632 0.03124
I15 -0.00340 0.00540 0.03189
I16 -0.02038 0.00670 -0.06064
I17 0.00349 -0.03389 -0.03652
I18 -0.00288 0.00696 0.01652
I19 -0.04593 -0.09521 0.04968
I20 0.00994 0.11981 -0.07336
I21 -0.06344 -0.06859 -0.04015
I22 0.01271 -0.01778 0.01625
I23 0.02073 -0.01396 -0.00640
I24 -0.03190 0.03403 0.02070
I25 -0.03109 0.04210 -0.06581
I26 -0.04545 0.00549 0.02964
Ho1 -0.00225 0.02580 0.00004
Ho2 -0.00292 0.03362 0.00009
Ra1 -0.02502 0.00743 0.02614
Ra2 0.02700 -0.01911 -0.00371
Ra3 -0.01029 0.03866 0.03125
Ra4 0.00452 -0.02519 0.00264

strain yz -2%
stress -0.0340 0.0548 0.0225 -0.2737 0.0039 -0.0115
ε∞ 3.752776 3.816662 3.800250 -0.004203 0.002679 0.056554
In1 -0.18473 -0.13180 0.10324
In2 0.04228 0.11873 0.11194
In3 -0.17635 -0.11020 -0.06327
In4 0.02484 0.15447 0.00966
I1 -0.05455 -0.01337 -0.00808
I2 0.01324 0.02969 -0.03286
I3 -0.00082 -0.01993 0.03468
I4 -0.00449 0.04301 0.05016
I5 0.00090 -0.00169 -0.04721
I6 0.03722 0.11687 -0.11926
I7 -0.01795 -0.06612 0.03572
I8 0.06160 0.07914 0.09242
I9 -0.01964 0.03661 -0.08955
I10 -0.00513 -0.01872 -0.03074
I11 0.05389 -0.06767 -0.07597
I12 0.04116 -0.07939 0.02502
I13 0.04529 -0.00653 -0.02013
I14 -0.06400 -0.02474 -0.03006
I15 0.00317 -0.00528 -0.03347
I16 0.01889 -0.00718 0.05908
I17 -0.00245 0.03274 0.03822
I18 0.00305 -0.00875 -0.01564
I19 0.04403 0.08838 -0.04985
I20 -0.01030 -0.10873 0.06821
I21 0.06826 0.07131 0.04084
I22 -0.01237 0.01745 -0.01825
I23 -0.01798 0.01267 0.00554
I24 0.03234 -0.03553 -0.02401
I25 0.03120 -0.04021 0.06319
I26 0.04549 -0.00594 -0.03065
Ho1 -0.00159 -0.02678 -0.00455
Ho2 0.00209 -0.02862 -0.00210
Ra1 0.02511 -0.00383 -0.02425
Ra2 -0.02877 0.02051 0.00543
Ra3 0.01047 -0.03950 -0.02724
Ra4 -0.00342 0.02894 0.00383

strain xz +2%
stress 0.0358 0.0052 0.0380 -0.0048 0.2784 0.0304
ε∞ 3.759147 3.813254 3.801215 -0.000836 0.003755 0.059688
In1 -0.06702 0.16044 -0.01289
In2 -0.12495 -0.03936 0.06621
In3 -0.04421 0.19626 0.09029
In4 -0.08900 -0.01991 0.12816
I1 0.03133 0.04433 0.03588
I2 0.02261 -0.00070 0.04888
I3 0.00591 -0.00992 -0.02083
I4 -0.03611 0.00751 0.06614
I5 0.01007 0.00026 -0.04034
I6 -0.02856 -0.03621 0.03926
I7 -0.02278 0.02660 0.00900
I8 -0.07227 -0.05920 -0.09133
I9 -0.03369 0.02184 -0.06442
I10 -0.02382 0.00360 -0.00766
I11 0.07675 -0.04823 -0.06442
I12 0.07586 -0.04814 0.08442
I13 0.05261 -0.04751 -0.04540
I14 0.07401 0.05222 0.06172
I15 0.02059 0.00828 0.02182
I16 -0.01363 -0.03104 -0.00777
I17 -0.04665 -0.00047 0.07428
I18 0.00356 -0.00353 -0.06025
I19 -0.01437 -0.05653 0.02063
I20 -0.01185 0.01859 0.00202
I21 -0.03501 -0.05475 -0.03582
I22 -0.05255 0.01036 -0.10777
I23 0.00663 0.02026 -0.03045
I24 0.11091 -0.03716 -0.09754
I25 0.11237 -0.02218 0.05994
I26 0.05356 -0.04598 -0.03881
Ho1 0.03031 -0.00082 -0.00376
Ho2 0.02736 -0.00102 -0.00577
Ra1 -0.01614 -0.01416 -0.00907
Ra2 0.03168 0.01916 -0.02846
Ra3 -0.02941 -0.00170 -0.00846
Ra4 0.01592 -0.01121 -0.02737

strain xz -2%
stress -0.0524 -0.0121 -0.0562 0.0034 -0.2782 -0.0293
ε∞ 3.749194 3.807232 3.796084 -0.005325 0.005832 0.054017
In1 0.07116 -0.15890 0.02188
In2 0.12827 0.04715 -0.05993
In3 0.03182 -0.20127 -0.08198
In4 0.08787 0.02664 -0.12985
I1 -0.03455 -0.04503 -0.03532
I2 -0.02345 0.00274 -0.05215
I3 -0.00709 0.01052 0.01798
I4 0.03800 -0.00767 -0.06397
I5 -0.00922 -0.00008 0.04148
I6 0.03014 0.03496 -0.03897
I7 0.01927 -0.02666 -0.00717
I8 0.07837 0.06414 0.09530
I9 0.03401 -0.02247 0.06496
I10 0.02755 -0.00540 0.00831
I11 -0.07484 0.04624 0.05694
I12 -0.08091 0.05238 -0.08775
I13 -0.04837 0.04509 0.04130
I14 -0.08224 -0.05583 -0.06551
I15 -0.02049 -0.00774 -0.02259
I16 0.01290 0.03068 0.00656
I17 0.04615 -0.00064 -0.06850
I18 -0.00303 0.00414 0.05980
I19 0.01600 0.05392 -0.02083
I20 0.00906 -0.01875 0.00051
I21 0.03849 0.05642 0.03474
I22 0.05392 -0.01067 0.11305
I23 -0.00188 -0.02098 0.02996
I24 -0.10202 0.03467 0.08617
I25 -0.12154 0.02707 -0.06723
I26 -0.05046 0.04231 0.03502
Ho1 -0.03466 -0.00078 0.00111
Ho2 -0.02785 0.00452 0.00061
Ra1 0.01721 0.01020 0.01477
Ra2 -0.02905 -0.01836 0.03255
Ra3 0.02763 0.00083 0.01027
Ra4 -0.01617 0.00658 0.02850

strain xy +2%
stress -0.0070 0.0707 -0.0107 0.0100 0.0275 0.3331
ε∞ 3.759961 3.817661 3.802721 -0.002043 0.004893 0.058210
In1 0.08031 0.06641 0.15252
In2 -0.07899 0.02073 -0.03653
In3 0.04584 -0.12046 0.17364
In4 -0.11694 -0.03652 -0.01542
I1 0.08512 0.09922 0.04560
I2 0.06576 0.09696 -0.00597
I3 -0.04456 -0.06215 -0.00339
I4 -0.00770 0.03037 0.00903
I5 0.00080 -0.02147 -0.00448
I6 0.04160 0.02078 -0.03521
I7 -0.04256 -0.01508 0.01995
I8 -0.04190 -0.06652 -0.05419
I9 0.01406 -0.00040 0.02596
I10 0.07134 -0.05284 0.00827
I11 -0.02478 0.01706 -0.05286
I12 -0.10930 0.08711 -0.05234
I13 0.04781 -0.02679 -0.04520
I14 0.05637 0.05538 0.05344
I15 0.06489 0.07855 0.00016
I16 -0.08343 -0.10429 -0.02136
I17 -0.00155 0.01406 0.00557
I18 -0.00536 -0.01343 -0.00874
I19 0.07695 0.09627 -0.04322
I20 -0.03023 0.02702 0.01149
I21 -0.07815 -0.12887 -0.05231
I22 0.00793 -0.01950 0.01468
I23 0.08053 -0.09816 0.02273
I24 -0.05080 0.04329 -0.03860
I25 -0.09387 0.04011 -0.02696
I26 0.04341 -0.06654 -0.04742
Ho1 -0.01747 -0.02693 0.00003
Ho2 0.00803 0.05444 0.00064
Ra1 0.00483 0.00675 -0.01600
Ra2 0.01164 -0.01126 0.02202
Ra3 0.01447 0.01091 -0.00468
Ra4 0.00591 0.00576 -0.00082

strain xy -2%
stress -0.0178 -0.0943 0.0017 -0.0104 -0.0322 -0.3361
ε∞ 3.748015 3.802587 3.794210 -0.004196 0.004793 0.055343
In1 -0.08887 -0.07397 -0.15461
In2 0.08218 -0.01764 0.04441
In3 -0.04219 0.11770 -0.17468
In4 0.12507 0.04505 0.02346
I1 -0.09842 -0.10259 -0.04803
I2 -0.06882 -0.10490 0.00843
I3 0.04829 0.06889 0.00237
I4 0.00683 -0.03026 -0.00811
I5 -0.00066 0.02105 0.00510
I6 -0.03744 -0.02310 0.03391
I7 0.04089 0.01512 -0.01810
I8 0.04879 0.06719 0.05849
I9 -0.01200 -0.00001 -0.02656
I10 -0.06375 0.05086 -0.00632
I11 0.02163 -0.01625 0.04744
I12 0.10227 -0.07966 0.04671
I13 -0.04397 0.02467 0.04320
I14 -0.06367 -0.05700 -0.05554
I15 -0.07272 -0.08811 -0.00184
I16 0.09047 0.11541 0.02374
I17 0.00118 -0.01528 -0.00416
I18 0.00755 0.01383 0.00987
I19 -0.07887 -0.10524 0.04578
I20 0.02862 -0.02653 -0.01035
I21 0.08866 0.13846 0.05638
I22 -0.00418 0.01913 -0.01546
I23 -0.06877 0.08954 -0.02039
I24 0.04535 -0.03752 0.03387
I25 0.09007 -0.03886 0.02430
I26 -0.03739 0.06611 0.04470
Ho1 0.01443 0.02794 -0.00291
Ho2 -0.01178 -0.05041 -0.00360
Ra1 -0.00489 -0.00858 0.01421
Ra2 -0.01622 0.01519 -0.02085
Ra3 -0.01629 -0.01662 0.00401
Ra4 -0.01140 -0.00361 0.00117
```

For the strain xx, ε∞ xx has the slope (3.732594 − 3.775169)/0.02 = -2.1287. The slope of the inverse is −ε∞⁻¹ (slope) ε∞⁻¹. Here and for the indices, ε∞ is the unstrained one of the permittivity's run, from a mesh of 2×2×2, whose xx, yy, zz, yz, xz and xy are 3.7849, 3.8427, 3.8046, -0.0030, 0.0047, 0.0585. With the light's pairs xx, yy, zz, yz, xz and xy as rows and the strains as columns, and averaged over the symmetry, p with the atoms held is:

```
 0.149   0.127   0.139  -0.004  -0.017  -0.021
 0.146   0.122   0.128   0.021  -0.010  -0.025
 0.154   0.140   0.132   0.006  -0.009  -0.015
-0.003   0.007  -0.007  -0.004  -0.008  -0.004
-0.007   0.001   0.011  -0.008   0.004   0.000
-0.001  -0.006  -0.011  -0.001  -0.009  -0.004
```

The strain's forces shift the atoms by the inverse of the force constants times those forces, and the Raman tensors turn the shifts into a further change of ε∞, 4π/V times their product. That adds:

```
 0.159   0.148   0.156   0.005   0.001   0.018
 0.120   0.158   0.136  -0.005  -0.001   0.009
 0.137   0.130   0.172  -0.005   0.008  -0.007
-0.010  -0.007  -0.001   0.035   0.002   0.004
 0.018   0.010   0.001   0.002   0.033  -0.006
-0.010  -0.019  -0.020   0.000   0.005   0.006
```

So the whole tensor is:

```
 0.307   0.275   0.295   0.001  -0.016  -0.003
 0.266   0.280   0.264   0.016  -0.011  -0.016
 0.291   0.269   0.304   0.000  -0.001  -0.022
-0.013  -0.001  -0.008   0.031  -0.005   0.001
 0.011   0.012   0.012  -0.005   0.036  -0.006
-0.012  -0.025  -0.031  -0.002  -0.005   0.001
```

The strain xx was repeated from a mesh of 3×3×2, which returned these values of ε∞ for its two senses:

```
3.759082 3.817776 3.780293 -0.001490 0.006237 0.056765
3.804538 3.861701 3.825087 -0.002866 0.004213 0.058036
```

Its largest entry is p₁₁ = 0.307. The entries with the atoms held miss the crystal's symmetry by up to 0.0000, the tests of the frequencies move the ions' part by up to 0.0005, and an error of 5% in every Raman tensor, half of the largest change that the finer mesh made in a tensor's square, by up to 0.0087. That repeat moves its column by up to 0.0100. In quadrature, and rounded up, that is ±0.014. The cutoff and the size of the strains weren't tested.

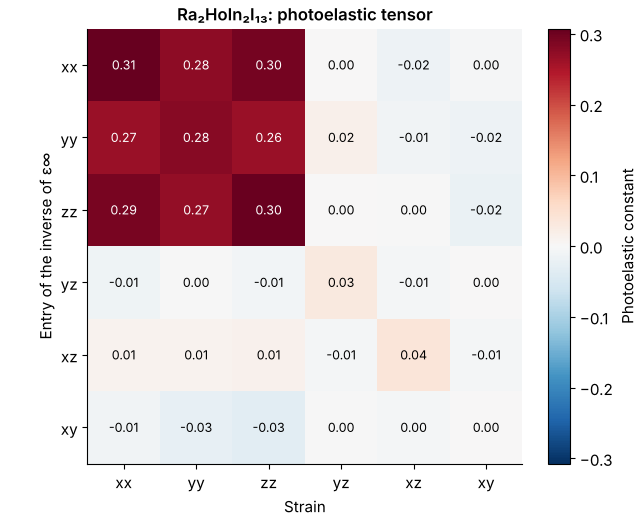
The photoelastic constants of polymorph S1 of Ra2HoIn2I13, with the atoms free: the change of each entry of the inverse of ε∞ for each strain.

The same stresses and forces give the elastic constants in GPa, with the atoms free:

```
13.5   7.3   6.3   0.0   0.3   1.6
 7.3  16.1   5.8  -0.6   0.6   1.1
 6.3   5.8  17.2  -1.4   2.2  -0.6
 0.0  -0.6  -1.4   4.5   0.1  -0.3
 0.3   0.6   2.2   0.1   4.4   0.6
 1.6   1.1  -0.6  -0.3   0.6   3.4
```

Their inverse gives the strains for a pressure of 1 GPa as -4.2791, -3.3137, -3.4538, -1.4095, 2.2688, 1.9535%. Through p, ε∞ then changes by 0.47047, 0.45062 and 0.46789 along x, y and z, and over 2n that is 0.12091, 0.11494 and 0.11994 in the index for each GPa.

Sound bends light in proportion to n⁶p²/ρv³. The density ρ is 4947 kg/m³, and the speed v of a compression along each axis, taken as √(C/ρ) with that axis's own constant, is 1650, 1804 and 1865 m/s. With the light's polarisation as rows and the sound's direction as columns, the figures in 10⁻¹⁵ s³/kg are:

```
230.53  141.29  147.22
181.05  152.95  123.45
209.43  137.55  159.11
```

That leaves out the coupling to shear waves along an axis of low symmetry.

The error bars are numerical, and rounded up. They leave out the functional's own error, which is usually the larger, and all effects of temperature.

```
Our DFT code, r²SCAN+rVV10, the stress and forces of a strained cell: 36 atoms (Cc at rest), 3×3×2 k-points, 500 eV, 48 s (median of 12 runs) on one NVIDIA H100 GPU
Our DFT code, r²SCAN, ε∞ of a strained cell: 36 atoms (Cc at rest), 2×2×2 k-points, 500 eV, 3.3 min (median of 12 runs) on one NVIDIA H100 GPU
Our DFT code, r²SCAN, ε∞ of a strained cell, from a finer mesh: 36 atoms (Cc at rest), 3×3×2 k-points, 500 eV, 5.7 min (median of 2 runs) on one NVIDIA H100 GPU
```
